# Powder patterns and thermal motion: RbMg2Tl4HgI10, polymorph F1

DFT here is VASP in r²SCAN+rVV10.

The nominal charges in RbMg2Tl4HgI10 are Rb +1, Mg +2, Tl +1, Hg +1 and I -1.

The phonons here are calculated in the learned interatomic potential that was used for the structure search.

A powder pattern is how a laboratory would recognise the phase. The lines' places follow from the cell by Bragg's law, λ = 2d sin θ, and their strengths from the structure factor F = Σ f·exp(−2π² g·U·g)·exp(2πi g·r), summed over the atoms. Here g is the reciprocal vector of length 1/d, r an atom's place, U its tensor of mean square displacements, and f its scattering strength. For X-rays f starts at the atomic number and falls with sin θ/λ, and for neutrons it's a fixed length, which doesn't grow with the atomic number. Both come from standard tables for neutral, natural atoms. The wavelength is set to λ = 1.5406 Å (copper Kα₁) throughout.

Polymorph F1 is an ensemble of orderings. Patterns were simulated for ordering F1-1 (P2, 36 atoms) and ordering F1-2 (P1, 36 atoms), which stand for 72% and 27% of its weight at 300 K, each for itself and for any uncalculated orderings that are assigned to it. The drawn pattern is their sum with those weights. Each is a periodic ordering, so disorder within a crystal isn't included.

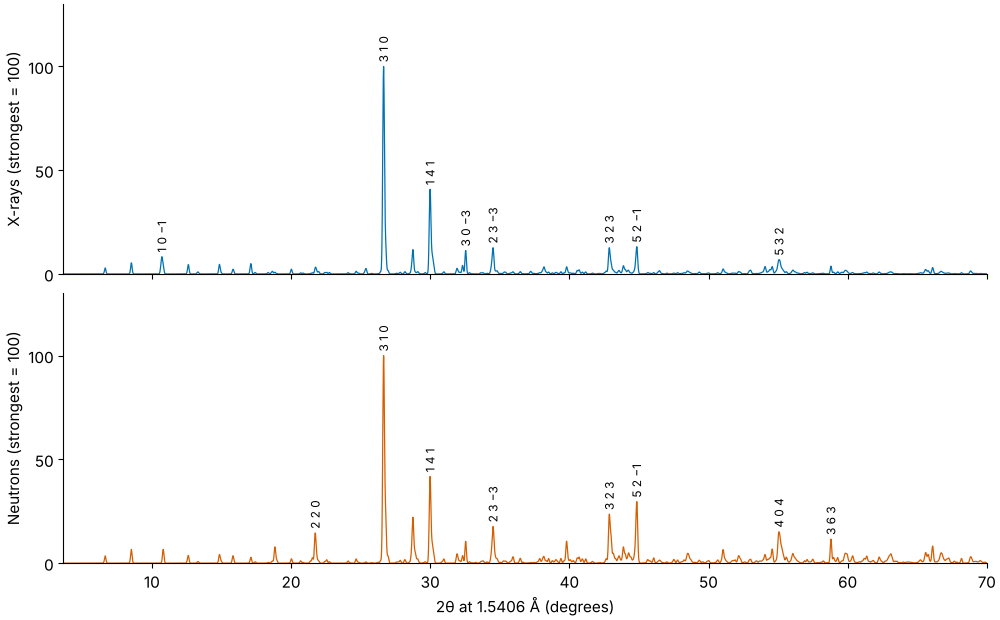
The calculated powder pattern of ordering F1-1 and ordering F1-2, added by their weights as separate crystallites, for X-rays (top) and neutrons (bottom). Lines are given a full width of 0.12°, and some strong peaks are labelled, in the conventional cell of ordering F1-1, by the reflection that adds the most at their top.

## Ordering F1-1

DFT's static cell, in P2, has a = 10.515, b = 13.057 and c = 10.532 Å, with α = 90.0°, β = 103.7° and γ = 90.0°. The thermal strain comes from the learned potential's phonons in twelve strained cells. To first order it is the elastic compliance times Σ E·γ/V, where E is a mode's energy with its zero-point part, γ its Grüneisen tensor and V the volume. At 300 K that gives 0.75%, 1.82% and 0.74% along a, b and c. The cell then has a = 10.596, b = 13.294 and c = 10.612 Å, with α = 90.0°, β = 102.1° and γ = 90.0°, which is 4.1% larger in volume. The fractional coordinates are left as DFT's.

### Thermal motion

An atom of mass m has U = Σ E·e·e*/(m·ω²), averaged over the mesh's wave vectors and summed over the branches, where E is a mode's energy with its zero-point part and e the atom's part of its eigenvector. These come from the learned potential's harmonic phonons, on a mesh of 8×8×6. A finite mesh misses a little of the longest waves' motion. At 300 K the distinct sites have the following, in Å², with B = 8π²U for the mean.

| Element and Wyckoff letter | x | y | z | Least U | Middle | Greatest | Mean U | B |
| --- | --- | --- | --- | --- | --- | --- | --- | --- |
| Mg e | 0.7506 | 0.7727 | 0.7440 | 0.0195 | 0.0289 | 0.0340 | 0.0275 | 2.17 |
| Mg e | 0.7515 | 0.2541 | 0.7449 | 0.0190 | 0.0285 | 0.0315 | 0.0263 | 2.08 |
| Rb d | 0.5000 | 0.5106 | 0.5000 | 0.0322 | 0.0374 | 0.0912 | 0.0536 | 4.23 |
| Rb a | 0.9997 | 0.5122 | 0.0003 | 0.0281 | 0.0323 | 0.1299 | 0.0635 | 5.01 |
| I e | 0.8479 | 0.9297 | 0.6298 | 0.0263 | 0.0319 | 0.0376 | 0.0319 | 2.52 |
| I e | 0.3104 | 0.2544 | 0.5202 | 0.0217 | 0.0385 | 0.0583 | 0.0395 | 3.12 |
| I e | 0.1950 | 0.7585 | 0.9893 | 0.0224 | 0.0316 | 0.0357 | 0.0299 | 2.36 |
| I e | 0.6501 | 0.4194 | 0.8499 | 0.0232 | 0.0306 | 0.0433 | 0.0323 | 2.55 |
| I e | 0.7453 | 0.5130 | 0.2527 | 0.0223 | 0.0259 | 0.0666 | 0.0383 | 3.02 |
| I e | 0.7551 | 0.0125 | 0.2406 | 0.0204 | 0.0264 | 0.0344 | 0.0271 | 2.14 |
| I e | 0.0161 | 0.2677 | 0.8087 | 0.0219 | 0.0306 | 0.0530 | 0.0352 | 2.78 |
| I e | 0.4825 | 0.7721 | 0.6897 | 0.0214 | 0.0319 | 0.0470 | 0.0334 | 2.64 |
| I e | 0.1477 | 0.6048 | 0.3537 | 0.0235 | 0.0308 | 0.0447 | 0.0330 | 2.60 |
| I e | 0.3676 | 0.0976 | 0.1586 | 0.0201 | 0.0331 | 0.0425 | 0.0319 | 2.52 |
| Hg e | 0.0757 | 0.0147 | 0.9190 | 0.0198 | 0.0398 | 0.0504 | 0.0367 | 2.90 |
| Tl e | 0.3573 | 0.2761 | 0.8566 | 0.0330 | 0.0364 | 0.0499 | 0.0397 | 3.14 |
| Tl e | 0.1406 | 0.7539 | 0.6414 | 0.0316 | 0.0363 | 0.0591 | 0.0423 | 3.34 |
| Tl d | 0.4999 | 0.0167 | 0.4999 | 0.0472 | 0.0478 | 0.0880 | 0.0610 | 4.82 |
| Tl c | 0.4998 | 0.6127 | 0.0000 | 0.0306 | 0.0410 | 0.0677 | 0.0464 | 3.67 |
| Tl c | 0.4998 | 0.9025 | 0.0000 | 0.0313 | 0.0324 | 0.0517 | 0.0385 | 3.04 |
| Tl b | 0.0000 | 0.3912 | 0.5001 | 0.0329 | 0.0423 | 0.0623 | 0.0458 | 3.62 |

| T (K) | Mean U of Mg | Mean U of Rb | Mean U of I | Mean U of Hg | Mean U of Tl |
| --- | --- | --- | --- | --- | --- |
| 0 | 0.0042 | 0.0044 | 0.0027 | 0.0023 | 0.0027 |
| 100 | 0.0102 | 0.0199 | 0.0114 | 0.0124 | 0.0150 |
| 200 | 0.0184 | 0.0391 | 0.0223 | 0.0245 | 0.0297 |
| 300 | 0.0269 | 0.0585 | 0.0333 | 0.0367 | 0.0445 |
| 400 | 0.0356 | 0.0779 | 0.0443 | 0.0489 | 0.0593 |
| 600 | 0.0530 | 0.1168 | 0.0664 | 0.0733 | 0.0889 |
| 900 | 0.0793 | 0.1751 | 0.0995 | 0.1099 | 0.1333 |

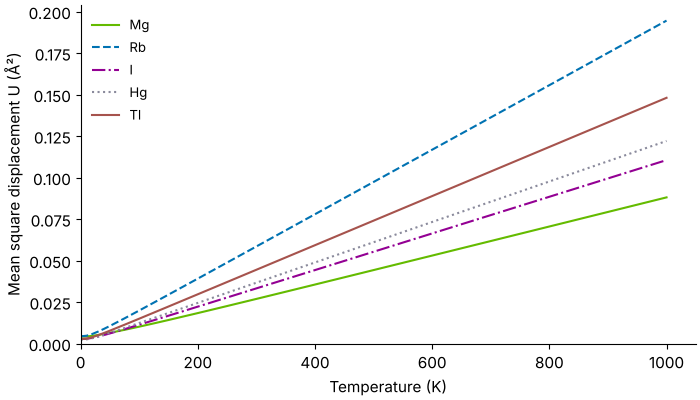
The harmonic mean square displacement along one direction in ordering F1-1, averaged over directions and over each element's atoms. What remains at 0 K is zero-point motion.

### The strongest X-ray line, worked through

For 2 2 2, d = 2.9799 Å, so 2θ = 29.96° and sin θ/λ = 0.1678 per Å. Each element's sum is over its atoms in the calculated cell of 36, and holds their phases and thermal factors.

| Element | f (electrons) | Sum, real part | Imaginary part |
| --- | --- | --- | --- |
| Mg | 9.20 | −3.436 | −1.408 |
| Rb | 30.86 | 1.738 | 0.665 |
| I | 44.47 | 10.500 | 4.138 |
| Hg | 70.73 | 1.655 | 0.694 |
| Tl | 71.43 | 4.651 | 1.005 |

Adding f times each sum gives |F| = 988.9 electrons. The line's strength is |F|² times the number of equivalent reflections, 4, times the Lorentz and polarisation factor (1 + cos²2θ)/(sin²θ·cos θ) = 27.1. Neutrons have the same form without the factor 1 + cos²2θ.

### Lines

From 2θ = 3.1° to 70°, 374 distinct reflections reach 1% of the strongest for X-rays or for neutrons. These are the 150 strongest. Reflections that overlap are listed apart.

| h k l | d (Å) | 2θ (°) | Equivalents | X-ray F (electrons) | X-ray strength (strongest = 100) | Neutron F (fm) | Neutron strength (strongest = 100) |
| --- | --- | --- | --- | --- | --- | --- | --- |
| 0 1 0 | 13.2944 | 6.64 | 2 | 103.5 | 12.0 | 13.8 | 13.4 |
| 0 0 1 | 10.3764 | 8.51 | 2 | 120.8 | 9.9 | 19.8 | 16.8 |
| 1 0 −1 | 8.2457 | 10.72 | 2 | 261.2 | 29.1 | 2.1 | 0.1 |
| 0 1 1 | 8.1801 | 10.81 | 4 | 103.9 | 9.1 | 18.1 | 17.5 |
| 1 1 0 | 8.1724 | 10.82 | 4 | 47.9 | 1.9 | 8.4 | 3.7 |
| 1 1 −1 | 7.0072 | 12.62 | 4 | 173.7 | 18.5 | 18.7 | 13.8 |
| 1 1 1 | 5.9598 | 14.85 | 4 | 211.8 | 19.7 | 24.4 | 17.0 |
| 0 2 1 | 5.5974 | 15.82 | 4 | 95.8 | 3.6 | 17.9 | 8.1 |
| 1 2 −1 | 5.1749 | 17.12 | 4 | 206.8 | 14.1 | 19.9 | 8.5 |
| 1 1 −2 | 4.7492 | 18.67 | 4 | 124.1 | 4.2 | 13.6 | 3.4 |
| 1 2 1 | 4.7074 | 18.84 | 4 | 109.0 | 3.2 | 40.9 | 29.9 |
| 0 3 0 | 4.4315 | 20.02 | 2 | 263.5 | 8.3 | 28.9 | 6.6 |
| 2 0 1 | 4.2899 | 20.69 | 2 | 142.1 | 2.3 | 23.6 | 4.1 |
| 2 0 −2 | 4.1229 | 21.54 | 2 | 156.3 | 2.5 | 40.0 | 11.0 |
| 0 2 2 | 4.0901 | 21.71 | 4 | 98.5 | 2.0 | 37.2 | 18.7 |
| 2 2 0 | 4.0862 | 21.73 | 4 | 109.0 | 2.4 | 38.7 | 20.2 |
| 2 1 1 | 4.0827 | 21.75 | 4 | 148.3 | 4.4 | 24.3 | 8.0 |
| 1 3 0 | 4.0745 | 21.80 | 4 | 146.4 | 4.3 | 23.9 | 7.6 |
| 2 1 −2 | 3.9378 | 22.56 | 4 | 137.6 | 3.5 | 23.6 | 7.0 |
| 1 3 1 | 3.6907 | 24.09 | 4 | 124.1 | 2.5 | 18.5 | 3.8 |
| 2 2 1 | 3.6046 | 24.68 | 4 | 151.4 | 3.5 | 23.0 | 5.6 |
| 0 1 3 | 3.3474 | 26.61 | 4 | 861.7 | 97.8 | 101.4 | 94.2 |
| 3 1 0 | 3.3428 | 26.65 | 4 | 860.8 | 97.3 | 100.9 | 93.0 |
| 1 3 −2 | 3.3407 | 26.66 | 4 | 816.8 | 87.5 | 95.8 | 83.7 |
| 2 3 −1 | 3.3393 | 26.67 | 4 | 840.2 | 92.5 | 98.8 | 88.9 |
| 2 0 2 | 3.3335 | 26.72 | 2 | 542.3 | 19.2 | 93.4 | 39.6 |
| 0 4 0 | 3.3236 | 26.80 | 2 | 663.7 | 28.6 | 107.6 | 52.3 |
| 3 0 −2 | 3.2007 | 27.85 | 2 | 231.6 | 3.2 | 32.7 | 4.5 |
| 1 4 0 | 3.1648 | 28.17 | 4 | 146.1 | 2.5 | 23.1 | 4.4 |
| 3 1 −2 | 3.1118 | 28.66 | 4 | 167.1 | 3.1 | 26.0 | 5.4 |
| 1 2 −3 | 3.1030 | 28.75 | 4 | 429.3 | 20.6 | 68.7 | 37.3 |
| 3 2 −1 | 3.0998 | 28.78 | 4 | 441.5 | 21.7 | 70.7 | 39.5 |
| 1 0 3 | 3.0921 | 28.85 | 2 | 138.4 | 1.1 | 43.1 | 7.3 |
| 3 0 1 | 3.0889 | 28.88 | 2 | 155.9 | 1.3 | 46.0 | 8.3 |
| 1 3 2 | 3.0836 | 28.93 | 4 | 134.5 | 2.0 | 21.8 | 3.7 |
| 1 4 −1 | 3.0826 | 28.94 | 4 | 28.6 | 0.1 | 29.4 | 6.8 |
| 2 2 2 | 2.9799 | 29.96 | 4 | 988.9 | 100.0 | 117.0 | 100.0 |
| 1 4 1 | 2.9746 | 30.02 | 4 | 956.6 | 93.2 | 113.5 | 93.8 |
| 3 2 −2 | 2.8838 | 30.99 | 4 | 188.8 | 3.4 | 30.8 | 6.5 |
| 1 2 3 | 2.8037 | 31.89 | 4 | 227.6 | 4.6 | 33.2 | 7.1 |
| 3 2 1 | 2.8013 | 31.92 | 4 | 192.9 | 3.3 | 29.1 | 5.5 |
| 0 4 2 | 2.7987 | 31.95 | 4 | 156.7 | 2.2 | 24.5 | 3.9 |
| 2 4 0 | 2.7974 | 31.97 | 4 | 164.5 | 2.4 | 24.7 | 3.9 |
| 3 0 −3 | 2.7486 | 32.55 | 2 | 1053.3 | 47.5 | 115.8 | 42.0 |
| 1 1 −4 | 2.5994 | 34.48 | 4 | 440.2 | 14.6 | 58.1 | 19.0 |
| 4 1 −1 | 2.5958 | 34.52 | 4 | 418.7 | 13.2 | 54.6 | 16.7 |
| 2 3 −3 | 2.5958 | 34.52 | 4 | 430.0 | 13.9 | 57.2 | 18.3 |
| 3 3 −2 | 2.5946 | 34.54 | 4 | 385.8 | 11.2 | 50.4 | 14.2 |
| 2 4 −2 | 2.5875 | 34.64 | 4 | 209.8 | 3.3 | 44.2 | 10.9 |
| 1 5 0 | 2.5754 | 34.81 | 4 | 189.5 | 2.7 | 27.0 | 4.0 |
| 2 1 −4 | 2.4972 | 35.93 | 4 | 178.6 | 2.2 | 35.8 | 6.7 |
| 4 1 −2 | 2.4946 | 35.97 | 4 | 188.1 | 2.4 | 36.9 | 7.1 |
| 1 2 −4 | 2.4620 | 36.47 | 4 | 230.8 | 3.6 | 37.5 | 7.1 |
| 2 2 −4 | 2.3746 | 37.86 | 4 | 155.0 | 1.5 | 32.5 | 5.0 |
| 4 2 −2 | 2.3725 | 37.89 | 4 | 144.2 | 1.3 | 31.2 | 4.6 |
| 1 1 4 | 2.3626 | 38.06 | 4 | 217.1 | 2.9 | 28.1 | 3.7 |
| 1 5 −2 | 2.3561 | 38.17 | 4 | 234.5 | 3.3 | 30.3 | 4.3 |
| 2 5 −1 | 2.3556 | 38.17 | 4 | 240.0 | 3.5 | 30.5 | 4.4 |
| 2 4 2 | 2.3537 | 38.21 | 4 | 299.7 | 5.4 | 10.7 | 0.5 |
| 3 3 −3 | 2.3357 | 38.51 | 4 | 215.9 | 2.8 | 42.5 | 8.3 |
| 3 0 −4 | 2.3206 | 38.77 | 2 | 250.4 | 1.8 | 42.4 | 4.1 |
| 2 4 −3 | 2.3062 | 39.02 | 4 | 202.3 | 2.4 | 33.8 | 5.1 |
| 3 1 −4 | 2.2860 | 39.38 | 4 | 240.9 | 3.3 | 38.2 | 6.4 |
| 1 4 3 | 2.2640 | 39.78 | 4 | 307.0 | 5.2 | 64.6 | 18.1 |
| 3 4 1 | 2.2627 | 39.81 | 4 | 326.8 | 5.9 | 68.0 | 20.0 |
| 3 0 3 | 2.2223 | 40.56 | 2 | 514.8 | 7.0 | 69.6 | 10.1 |
| 0 6 0 | 2.2157 | 40.69 | 2 | 495.3 | 6.4 | 65.7 | 9.0 |
| 3 2 −4 | 2.1909 | 41.17 | 4 | 191.8 | 1.9 | 30.0 | 3.7 |
| 4 2 −3 | 2.1899 | 41.19 | 4 | 157.5 | 1.3 | 30.1 | 3.7 |
| 1 3 4 | 2.1110 | 42.80 | 4 | 416.0 | 8.1 | 54.6 | 11.3 |
| 4 3 1 | 2.1090 | 42.84 | 4 | 428.6 | 8.6 | 56.7 | 12.2 |
| 0 5 3 | 2.1081 | 42.86 | 4 | 474.4 | 10.5 | 62.9 | 15.0 |
| 3 2 3 | 2.1077 | 42.87 | 4 | 641.3 | 19.2 | 112.1 | 47.7 |
| 3 5 0 | 2.1069 | 42.89 | 4 | 452.4 | 9.5 | 59.6 | 13.5 |
| 1 6 1 | 2.1027 | 42.98 | 4 | 577.5 | 15.5 | 102.9 | 40.0 |
| 2 5 2 | 2.0787 | 43.50 | 4 | 230.2 | 2.4 | 35.9 | 4.8 |
| 4 0 −4 | 2.0614 | 43.88 | 2 | 808.0 | 14.4 | 122.3 | 27.2 |
| 3 3 −4 | 2.0557 | 44.01 | 4 | 205.9 | 1.9 | 31.9 | 3.7 |
| 5 1 −2 | 2.0553 | 44.02 | 4 | 255.5 | 2.9 | 40.3 | 5.9 |
| 4 3 −3 | 2.0549 | 44.03 | 4 | 264.1 | 3.1 | 41.4 | 6.2 |
| 0 4 4 | 2.0450 | 44.26 | 4 | 149.9 | 1.0 | 36.4 | 4.8 |
| 4 4 0 | 2.0431 | 44.30 | 4 | 163.8 | 1.2 | 39.2 | 5.5 |
| 0 6 2 | 2.0377 | 44.42 | 4 | 137.5 | 0.8 | 33.3 | 4.0 |
| 1 2 −5 | 2.0216 | 44.79 | 4 | 593.5 | 14.9 | 96.6 | 32.8 |
| 2 4 −4 | 2.0193 | 44.85 | 4 | 578.9 | 14.1 | 94.3 | 31.2 |
| 5 2 −1 | 2.0190 | 44.86 | 4 | 604.8 | 15.4 | 98.1 | 33.7 |
| 4 4 −2 | 2.0180 | 44.88 | 4 | 573.4 | 13.8 | 93.8 | 30.8 |
| 4 2 −4 | 1.9689 | 46.06 | 4 | 176.6 | 1.2 | 39.6 | 5.3 |
| 2 6 −2 | 1.9517 | 46.49 | 4 | 334.2 | 4.3 | 34.0 | 3.8 |
| 2 3 −5 | 1.8850 | 48.24 | 4 | 231.3 | 1.9 | 38.4 | 4.6 |
| 1 2 5 | 1.8778 | 48.44 | 4 | 173.0 | 1.1 | 40.4 | 5.0 |
| 5 2 1 | 1.8756 | 48.50 | 4 | 191.1 | 1.3 | 43.5 | 5.8 |
| 3 6 −1 | 1.8728 | 48.58 | 4 | 150.6 | 0.8 | 35.5 | 3.8 |
| 2 6 2 | 1.8453 | 49.34 | 4 | 293.6 | 2.9 | 39.3 | 4.6 |
| 1 4 −5 | 1.7886 | 51.02 | 4 | 389.6 | 4.8 | 66.8 | 12.6 |
| 5 4 −1 | 1.7868 | 51.07 | 4 | 384.3 | 4.6 | 66.4 | 12.4 |
| 4 4 −4 | 1.7518 | 52.17 | 4 | 220.5 | 1.5 | 44.5 | 5.4 |
| 4 5 −3 | 1.7478 | 52.30 | 4 | 234.5 | 1.6 | 37.9 | 3.9 |
| 3 6 −3 | 1.7250 | 53.05 | 4 | 404.8 | 4.7 | 42.6 | 4.8 |
| 2 2 −6 | 1.6963 | 54.01 | 4 | 410.3 | 4.6 | 44.6 | 5.1 |
| 3 4 −5 | 1.6948 | 54.07 | 4 | 373.8 | 3.9 | 38.9 | 3.9 |
| 6 2 −2 | 1.6942 | 54.09 | 4 | 404.4 | 4.5 | 42.3 | 4.6 |
| 5 4 −3 | 1.6938 | 54.10 | 4 | 365.0 | 3.7 | 37.4 | 3.6 |
| 3 1 −6 | 1.6813 | 54.54 | 4 | 406.8 | 4.5 | 58.3 | 8.6 |
| 4 3 −5 | 1.6801 | 54.58 | 4 | 379.5 | 3.9 | 54.7 | 7.5 |
| 6 1 −3 | 1.6796 | 54.60 | 4 | 398.7 | 4.3 | 57.3 | 8.3 |
| 5 3 −4 | 1.6795 | 54.60 | 4 | 375.5 | 3.8 | 53.6 | 7.2 |
| 2 3 5 | 1.6683 | 55.00 | 4 | 626.8 | 10.4 | 90.1 | 20.2 |
| 5 3 2 | 1.6669 | 55.05 | 4 | 614.4 | 10.0 | 88.7 | 19.6 |
| 4 0 4 | 1.6668 | 55.05 | 2 | 685.5 | 6.2 | 123.7 | 19.0 |
| 0 7 3 | 1.6648 | 55.12 | 4 | 592.2 | 9.2 | 85.2 | 18.0 |
| 3 7 0 | 1.6642 | 55.14 | 4 | 608.3 | 9.7 | 87.5 | 19.0 |
| 0 8 0 | 1.6618 | 55.23 | 2 | 692.4 | 6.3 | 123.5 | 18.9 |
| 1 3 −6 | 1.6412 | 55.98 | 4 | 253.6 | 1.6 | 39.4 | 3.8 |
| 2 5 −5 | 1.6396 | 56.04 | 4 | 251.6 | 1.6 | 39.6 | 3.8 |
| 6 3 −1 | 1.6392 | 56.06 | 4 | 300.4 | 2.3 | 47.5 | 5.5 |
| 5 5 −2 | 1.6384 | 56.09 | 4 | 240.2 | 1.5 | 39.1 | 3.7 |
| 4 2 4 | 1.6167 | 56.91 | 4 | 308.6 | 2.3 | 42.4 | 4.2 |
| 1 8 1 | 1.6125 | 57.07 | 4 | 351.2 | 3.0 | 50.5 | 6.0 |
| 3 6 3 | 1.5691 | 58.80 | 4 | 844.0 | 16.2 | 148.0 | 49.2 |
| 1 3 6 | 1.5468 | 59.73 | 4 | 306.9 | 2.1 | 46.3 | 4.7 |
| 2 0 6 | 1.5461 | 59.77 | 2 | 286.0 | 0.9 | 57.9 | 3.7 |
| 6 3 1 | 1.5450 | 59.81 | 4 | 344.4 | 2.6 | 52.0 | 5.9 |
| 6 0 2 | 1.5445 | 59.84 | 2 | 295.1 | 1.0 | 60.8 | 4.0 |
| 1 7 −4 | 1.5437 | 59.87 | 4 | 313.7 | 2.2 | 48.9 | 5.2 |
| 4 7 −1 | 1.5431 | 59.89 | 4 | 280.4 | 1.7 | 41.7 | 3.8 |
| 2 8 −2 | 1.5413 | 59.97 | 4 | 275.6 | 1.7 | 55.3 | 6.7 |
| 1 0 −7 | 1.5125 | 61.23 | 2 | 331.3 | 1.1 | 63.2 | 4.2 |
| 7 0 −1 | 1.5102 | 61.34 | 2 | 364.3 | 1.4 | 69.4 | 5.1 |
| 4 6 −4 | 1.5092 | 61.38 | 4 | 339.5 | 2.4 | 64.2 | 8.7 |
| 1 2 −7 | 1.4747 | 62.98 | 4 | 268.8 | 1.4 | 53.4 | 5.8 |
| 7 2 −1 | 1.4727 | 63.08 | 4 | 243.4 | 1.2 | 49.7 | 5.0 |
| 3 6 −5 | 1.4723 | 63.09 | 4 | 224.3 | 1.0 | 45.4 | 4.2 |
| 5 6 −3 | 1.4716 | 63.12 | 4 | 207.0 | 0.8 | 43.4 | 3.8 |
| 3 1 6 | 1.4228 | 65.56 | 4 | 358.8 | 2.3 | 55.6 | 5.9 |
| 3 8 −3 | 1.4221 | 65.60 | 4 | 389.7 | 2.7 | 49.8 | 4.8 |
| 6 1 3 | 1.4218 | 65.61 | 4 | 348.2 | 2.2 | 53.4 | 5.5 |
| 1 9 −2 | 1.4185 | 65.78 | 4 | 343.6 | 2.1 | 53.2 | 5.4 |
| 2 9 −1 | 1.4184 | 65.79 | 4 | 323.3 | 1.9 | 49.8 | 4.7 |
| 4 1 −7 | 1.4132 | 66.06 | 4 | 456.9 | 3.7 | 71.1 | 9.6 |
| 5 3 −6 | 1.4124 | 66.10 | 4 | 438.2 | 3.4 | 68.5 | 8.9 |
| 6 3 −5 | 1.4119 | 66.13 | 4 | 447.5 | 3.5 | 68.9 | 9.0 |
| 7 1 −4 | 1.4119 | 66.13 | 4 | 460.2 | 3.7 | 70.9 | 9.5 |
| 2 4 6 | 1.4019 | 66.66 | 4 | 292.5 | 1.5 | 59.7 | 6.7 |
| 6 4 2 | 1.4006 | 66.73 | 4 | 307.3 | 1.6 | 63.6 | 7.5 |
| 0 8 4 | 1.3993 | 66.80 | 4 | 254.5 | 1.1 | 52.9 | 5.2 |
| 4 8 0 | 1.3987 | 66.83 | 4 | 257.3 | 1.1 | 54.2 | 5.5 |
| 6 0 −6 | 1.3743 | 68.18 | 2 | 499.6 | 2.1 | 99.8 | 9.0 |
| 0 6 6 | 1.3634 | 68.81 | 4 | 469.4 | 3.6 | 63.1 | 7.1 |
| 6 6 0 | 1.3621 | 68.88 | 4 | 467.0 | 3.5 | 62.4 | 7.0 |

## Ordering F1-2

DFT's static cell, in P1, has a = 10.491, b = 10.523 and c = 13.045 Å, with α = 90.0°, β = 90.0° and γ = 103.6°. The thermal strain comes from the learned potential's phonons in twelve strained cells. To first order it is the elastic compliance times Σ E·γ/V, where E is a mode's energy with its zero-point part, γ its Grüneisen tensor and V the volume. At 300 K that gives 0.95%, 1.01% and 1.80% along a, b and c. The cell then has a = 10.590, b = 10.629 and c = 13.280 Å, with α = 90.2°, β = 90.2° and γ = 103.0°, which is 4.1% larger in volume. The fractional coordinates are left as DFT's.

### Thermal motion

An atom of mass m has U = Σ E·e·e*/(m·ω²), averaged over the mesh's wave vectors and summed over the branches, where E is a mode's energy with its zero-point part and e the atom's part of its eigenvector. These come from the learned potential's harmonic phonons, on a mesh of 8×8×6. A finite mesh misses a little of the longest waves' motion. At 300 K the distinct sites have the following, in Å², with B = 8π²U for the mean.

| Element and Wyckoff letter | x | y | z | Least U | Middle | Greatest | Mean U | B |
| --- | --- | --- | --- | --- | --- | --- | --- | --- |
| Mg a | 0.0067 | 0.9655 | 0.2325 | 0.0192 | 0.0285 | 0.0346 | 0.0274 | 2.17 |
| Mg a | 0.0073 | 0.9672 | 0.7418 | 0.0188 | 0.0285 | 0.0306 | 0.0260 | 2.05 |
| Mg a | 0.5220 | 0.4694 | 0.2325 | 0.0192 | 0.0296 | 0.0338 | 0.0275 | 2.17 |
| Mg a | 0.5214 | 0.4678 | 0.7419 | 0.0190 | 0.0276 | 0.0316 | 0.0261 | 2.06 |
| Rb a | 0.2643 | 0.2175 | 0.4896 | 0.0361 | 0.0361 | 0.0672 | 0.0465 | 3.67 |
| Rb a | 0.2643 | 0.2175 | 0.9865 | 0.0291 | 0.0306 | 0.0638 | 0.0412 | 3.25 |
| I a | 0.9104 | 0.0810 | 0.0752 | 0.0263 | 0.0316 | 0.0356 | 0.0312 | 2.46 |
| I a | 0.4581 | 0.2028 | 0.7415 | 0.0216 | 0.0336 | 0.0567 | 0.0373 | 2.95 |
| I a | 0.5723 | 0.7355 | 0.2454 | 0.0222 | 0.0317 | 0.0332 | 0.0290 | 2.29 |
| I a | 0.1058 | 0.8599 | 0.5764 | 0.0229 | 0.0305 | 0.0506 | 0.0347 | 2.74 |
| I a | 0.0241 | 0.4604 | 0.4870 | 0.0219 | 0.0244 | 0.0478 | 0.0314 | 2.48 |
| I a | 0.0094 | 0.4752 | 0.9867 | 0.0199 | 0.0277 | 0.0366 | 0.0281 | 2.22 |
| I a | 0.5052 | 0.9740 | 0.4870 | 0.0214 | 0.0287 | 0.0411 | 0.0304 | 2.40 |
| I a | 0.5192 | 0.9597 | 0.9868 | 0.0197 | 0.0269 | 0.0345 | 0.0270 | 2.13 |
| I a | 0.7421 | 0.9050 | 0.7275 | 0.0216 | 0.0302 | 0.0455 | 0.0324 | 2.56 |
| I a | 0.2757 | 0.0234 | 0.2321 | 0.0216 | 0.0316 | 0.0411 | 0.0314 | 2.48 |
| I a | 0.7865 | 0.5305 | 0.7271 | 0.0211 | 0.0337 | 0.0500 | 0.0349 | 2.76 |
| I a | 0.2530 | 0.4117 | 0.2320 | 0.0219 | 0.0315 | 0.0398 | 0.0311 | 2.45 |
| I a | 0.0707 | 0.2322 | 0.7416 | 0.0220 | 0.0342 | 0.0522 | 0.0361 | 2.85 |
| I a | 0.6238 | 0.3717 | 0.4000 | 0.0230 | 0.0312 | 0.0527 | 0.0356 | 2.81 |
| I a | 0.4025 | 0.5656 | 0.8987 | 0.0206 | 0.0331 | 0.0372 | 0.0303 | 2.39 |
| I a | 0.9562 | 0.6994 | 0.2456 | 0.0215 | 0.0321 | 0.0466 | 0.0334 | 2.64 |
| I a | 0.6182 | 0.3539 | 0.0751 | 0.0262 | 0.0309 | 0.0351 | 0.0307 | 2.43 |
| I a | 0.4226 | 0.5750 | 0.5765 | 0.0227 | 0.0306 | 0.0358 | 0.0297 | 2.34 |
| I a | 0.1261 | 0.8694 | 0.8987 | 0.0201 | 0.0319 | 0.0349 | 0.0290 | 2.29 |
| I a | 0.9049 | 0.0634 | 0.4000 | 0.0232 | 0.0307 | 0.0363 | 0.0301 | 2.38 |
| Hg a | 0.6881 | 0.7984 | 0.9866 | 0.0193 | 0.0418 | 0.0487 | 0.0366 | 2.89 |
| Hg a | 0.8404 | 0.6365 | 0.9867 | 0.0193 | 0.0442 | 0.0471 | 0.0368 | 2.91 |
| Tl a | 0.7631 | 0.7187 | 0.4935 | 0.0419 | 0.0489 | 0.0961 | 0.0623 | 4.92 |
| Tl a | 0.4029 | 0.8627 | 0.7217 | 0.0320 | 0.0368 | 0.0464 | 0.0384 | 3.03 |
| Tl a | 0.6216 | 0.0796 | 0.2501 | 0.0324 | 0.0356 | 0.0564 | 0.0415 | 3.27 |
| Tl a | 0.1254 | 0.5723 | 0.7218 | 0.0319 | 0.0346 | 0.0455 | 0.0374 | 2.95 |
| Tl a | 0.9071 | 0.3555 | 0.2502 | 0.0317 | 0.0360 | 0.0556 | 0.0411 | 3.25 |
| Tl a | 0.2641 | 0.7173 | 0.3865 | 0.0293 | 0.0384 | 0.0650 | 0.0442 | 3.49 |
| Tl a | 0.2642 | 0.7175 | 0.0966 | 0.0322 | 0.0349 | 0.0561 | 0.0411 | 3.24 |
| Tl a | 0.7644 | 0.2177 | 0.6077 | 0.0306 | 0.0391 | 0.0613 | 0.0436 | 3.45 |

| T (K) | Mean U of Mg | Mean U of Rb | Mean U of I | Mean U of Hg | Mean U of Tl |
| --- | --- | --- | --- | --- | --- |
| 0 | 0.0042 | 0.0040 | 0.0027 | 0.0023 | 0.0027 |
| 100 | 0.0101 | 0.0150 | 0.0108 | 0.0124 | 0.0147 |
| 200 | 0.0183 | 0.0294 | 0.0212 | 0.0245 | 0.0292 |
| 300 | 0.0268 | 0.0438 | 0.0317 | 0.0367 | 0.0437 |
| 400 | 0.0354 | 0.0584 | 0.0422 | 0.0489 | 0.0582 |
| 600 | 0.0527 | 0.0875 | 0.0632 | 0.0734 | 0.0873 |
| 900 | 0.0788 | 0.1311 | 0.0948 | 0.1100 | 0.1309 |

### The strongest X-ray line, worked through

For 2 2 −2, d = 2.9632 Å, so 2θ = 30.13° and sin θ/λ = 0.1687 per Å. Each element's sum is over its atoms in the calculated cell of 36, and holds their phases and thermal factors.

| Element | f (electrons) | Sum, real part | Imaginary part |
| --- | --- | --- | --- |
| Mg | 9.18 | −3.709 | 0.249 |
| Rb | 30.82 | 1.849 | −0.145 |
| I | 44.41 | 11.311 | −0.785 |
| Hg | 70.66 | 1.796 | −0.113 |
| Tl | 71.35 | 4.656 | −1.257 |

Adding f times each sum gives |F| = 993.6 electrons. The line's strength is |F|² times the number of equivalent reflections, 2, times the Lorentz and polarisation factor (1 + cos²2θ)/(sin²θ·cos θ) = 26.8. Neutrons have the same form without the factor 1 + cos²2θ.

### Lines

From 2θ = 3.1° to 70°, 723 distinct reflections reach 1% of the strongest for X-rays or for neutrons. These are the 150 strongest. Reflections that overlap are listed apart.

| h k l | d (Å) | 2θ (°) | Equivalents | X-ray F (electrons) | X-ray strength (strongest = 100) | Neutron F (fm) | Neutron strength (strongest = 100) |
| --- | --- | --- | --- | --- | --- | --- | --- |
| 0 0 1 | 13.2796 | 6.65 | 2 | 40.4 | 3.6 | 7.9 | 8.5 |
| 0 1 0 | 10.3581 | 8.53 | 2 | 220.9 | 66.2 | 25.1 | 52.2 |
| 1 0 0 | 10.3203 | 8.56 | 2 | 69.6 | 6.5 | 9.3 | 7.0 |
| 1 −1 0 | 8.3015 | 10.65 | 2 | 262.3 | 59.7 | 2.1 | 0.2 |
| 0 1 −1 | 8.1826 | 10.80 | 2 | 108.9 | 10.0 | 18.5 | 17.8 |
| 0 1 1 | 8.1522 | 10.84 | 2 | 109.4 | 10.0 | 18.6 | 17.7 |
| 1 −1 1 | 7.0400 | 12.56 | 2 | 95.3 | 5.6 | 15.2 | 8.8 |
| −1 1 1 | 7.0385 | 12.57 | 2 | 96.4 | 5.8 | 15.2 | 8.9 |
| 1 1 −1 | 5.9264 | 14.94 | 2 | 131.5 | 7.5 | 21.8 | 12.9 |
| 1 1 1 | 5.9042 | 14.99 | 2 | 130.9 | 7.4 | 21.7 | 12.7 |
| 0 1 −2 | 5.5997 | 15.81 | 2 | 176.4 | 12.1 | 20.4 | 10.2 |
| 0 1 2 | 5.5802 | 15.87 | 2 | 175.7 | 11.9 | 20.4 | 10.0 |
| 1 −1 2 | 5.1858 | 17.08 | 2 | 200.4 | 13.3 | 19.1 | 7.6 |
| −1 1 2 | 5.1846 | 17.09 | 2 | 199.9 | 13.2 | 19.0 | 7.5 |
| 1 1 −2 | 4.6944 | 18.89 | 2 | 102.5 | 2.8 | 40.8 | 28.5 |
| 1 1 2 | 4.6724 | 18.98 | 2 | 102.3 | 2.8 | 40.7 | 28.2 |
| 0 0 3 | 4.4265 | 20.04 | 2 | 206.0 | 10.1 | 29.7 | 13.5 |
| 2 1 0 | 4.2534 | 20.87 | 2 | 205.5 | 9.3 | 22.9 | 7.4 |
| 2 −2 0 | 4.1508 | 21.39 | 2 | 157.5 | 5.2 | 40.5 | 22.1 |
| 0 2 −2 | 4.0913 | 21.70 | 2 | 103.7 | 2.2 | 37.4 | 18.3 |
| 2 0 −2 | 4.0814 | 21.76 | 2 | 116.0 | 2.7 | 38.9 | 19.8 |
| 0 2 2 | 4.0761 | 21.79 | 2 | 104.9 | 2.2 | 37.3 | 18.1 |
| 1 0 −3 | 4.0733 | 21.80 | 2 | 150.6 | 4.5 | 24.3 | 7.7 |
| 2 0 2 | 4.0675 | 21.83 | 2 | 114.0 | 2.6 | 38.8 | 19.5 |
| 1 0 3 | 4.0629 | 21.86 | 2 | 148.4 | 4.4 | 24.0 | 7.4 |
| 2 1 −1 | 4.0560 | 21.90 | 2 | 150.9 | 4.5 | 24.4 | 7.7 |
| 2 1 1 | 4.0455 | 21.95 | 2 | 153.1 | 4.6 | 24.7 | 7.8 |
| 2 −2 1 | 3.9620 | 22.42 | 2 | 208.4 | 8.2 | 26.9 | 8.9 |
| −2 2 1 | 3.9615 | 22.42 | 2 | 208.0 | 8.2 | 26.9 | 8.9 |
| 1 −3 0 | 3.5207 | 25.28 | 2 | 215.5 | 6.8 | 10.4 | 1.1 |
| 3 −1 0 | 3.5088 | 25.36 | 2 | 223.8 | 7.3 | 11.9 | 1.4 |
| 1 −2 3 | 3.3496 | 26.59 | 2 | 829.5 | 91.0 | 97.4 | 84.0 |
| −2 1 3 | 3.3450 | 26.63 | 2 | 833.2 | 91.5 | 98.0 | 84.9 |
| 0 3 −1 | 3.3447 | 26.63 | 2 | 857.8 | 97.0 | 100.6 | 89.5 |
| −1 2 3 | 3.3428 | 26.65 | 2 | 830.1 | 90.7 | 97.4 | 83.9 |
| 2 −1 3 | 3.3397 | 26.67 | 2 | 835.3 | 91.7 | 98.2 | 85.1 |
| 0 3 1 | 3.3385 | 26.68 | 2 | 854.1 | 95.8 | 100.2 | 88.5 |
| 3 0 −1 | 3.3330 | 26.73 | 2 | 863.3 | 97.5 | 101.5 | 90.5 |
| 3 0 1 | 3.3273 | 26.77 | 2 | 860.3 | 96.5 | 101.2 | 89.6 |
| 0 0 4 | 3.3199 | 26.83 | 2 | 656.8 | 56.0 | 107.1 | 100.0 |
| 2 2 0 | 3.3035 | 26.97 | 2 | 542.9 | 37.8 | 93.5 | 75.4 |
| 3 −2 0 | 3.2176 | 27.70 | 2 | 210.2 | 5.4 | 35.0 | 10.1 |
| 1 −3 2 | 3.1140 | 28.64 | 2 | 437.1 | 21.6 | 70.1 | 37.9 |
| −1 3 2 | 3.1070 | 28.71 | 2 | 435.9 | 21.3 | 70.0 | 37.6 |
| −3 1 2 | 3.1052 | 28.73 | 2 | 445.3 | 22.2 | 71.4 | 39.0 |
| 3 −1 2 | 3.0993 | 28.78 | 2 | 445.2 | 22.2 | 71.4 | 38.9 |
| 1 −1 4 | 3.0828 | 28.94 | 2 | 36.8 | 0.1 | 30.6 | 7.1 |
| −1 1 4 | 3.0823 | 28.94 | 2 | 39.8 | 0.2 | 30.5 | 7.0 |
| 1 3 0 | 3.0734 | 29.03 | 2 | 143.8 | 2.3 | 43.8 | 14.4 |
| 3 1 0 | 3.0654 | 29.11 | 2 | 160.1 | 2.8 | 46.5 | 16.1 |
| 1 1 −4 | 2.9721 | 30.04 | 2 | 955.0 | 93.0 | 113.0 | 89.7 |
| 2 2 −2 | 2.9632 | 30.13 | 2 | 993.6 | 100.0 | 117.7 | 96.9 |
| 1 1 4 | 2.9609 | 30.16 | 2 | 951.4 | 91.5 | 112.6 | 88.6 |
| 2 2 2 | 2.9521 | 30.25 | 2 | 989.8 | 98.4 | 117.3 | 95.6 |
| 1 3 −2 | 2.7938 | 32.01 | 2 | 233.2 | 4.8 | 34.0 | 7.2 |
| 1 3 2 | 2.7843 | 32.12 | 2 | 228.8 | 4.6 | 33.5 | 7.0 |
| 3 −3 0 | 2.7672 | 32.33 | 2 | 1052.8 | 96.5 | 114.9 | 81.0 |
| 2 −3 3 | 2.6074 | 34.37 | 2 | 423.9 | 13.7 | 56.5 | 17.4 |
| 1 −4 1 | 2.6062 | 34.38 | 2 | 444.2 | 15.0 | 59.1 | 19.1 |
| −2 3 3 | 2.6040 | 34.41 | 2 | 415.9 | 13.2 | 55.5 | 16.8 |
| −3 2 3 | 2.6038 | 34.42 | 2 | 401.3 | 12.2 | 52.2 | 14.9 |
| −1 4 1 | 2.6032 | 34.42 | 2 | 449.4 | 15.3 | 59.7 | 19.5 |
| 3 −2 3 | 2.6015 | 34.45 | 2 | 395.1 | 11.8 | 51.5 | 14.5 |
| −4 1 1 | 2.5970 | 34.51 | 2 | 409.8 | 12.7 | 53.4 | 15.5 |
| 4 −1 1 | 2.5944 | 34.54 | 2 | 416.6 | 13.1 | 54.3 | 16.0 |
| 2 −2 4 | 2.5929 | 34.56 | 2 | 205.3 | 3.2 | 44.3 | 10.6 |
| −2 2 4 | 2.5923 | 34.57 | 2 | 204.9 | 3.2 | 44.3 | 10.6 |
| 2 −4 1 | 2.5107 | 35.73 | 2 | 245.9 | 4.2 | 38.8 | 7.7 |
| −2 4 1 | 2.5088 | 35.76 | 2 | 244.1 | 4.2 | 38.7 | 7.6 |
| −4 2 1 | 2.5040 | 35.83 | 2 | 243.8 | 4.1 | 38.8 | 7.6 |
| 4 −2 1 | 2.5025 | 35.85 | 2 | 244.0 | 4.1 | 38.8 | 7.6 |
| 3 −3 3 | 2.3467 | 38.33 | 2 | 287.1 | 4.9 | 45.6 | 9.3 |
| −3 3 3 | 2.3462 | 38.33 | 2 | 286.7 | 4.9 | 45.5 | 9.3 |
| 3 −4 1 | 2.3012 | 39.11 | 2 | 257.0 | 3.8 | 40.5 | 7.1 |
| −3 4 1 | 2.3003 | 39.13 | 2 | 254.3 | 3.7 | 40.1 | 7.0 |
| 1 3 −4 | 2.2603 | 39.85 | 2 | 308.1 | 5.2 | 65.2 | 17.8 |
| 3 1 −4 | 2.2570 | 39.91 | 2 | 324.3 | 5.8 | 67.9 | 19.2 |
| 1 3 4 | 2.2503 | 40.04 | 2 | 306.0 | 5.1 | 64.9 | 17.5 |
| 3 1 4 | 2.2474 | 40.09 | 2 | 322.1 | 5.6 | 67.6 | 18.9 |
| 0 0 6 | 2.2133 | 40.73 | 2 | 496.1 | 12.9 | 66.6 | 17.8 |
| 3 3 0 | 2.2023 | 40.95 | 2 | 513.3 | 13.7 | 69.4 | 19.2 |
| 0 3 −5 | 2.1091 | 42.84 | 2 | 461.1 | 10.0 | 61.0 | 13.7 |
| 3 0 −5 | 2.1059 | 42.91 | 2 | 465.1 | 10.1 | 61.3 | 13.8 |
| 1 4 −3 | 2.1057 | 42.92 | 2 | 433.3 | 8.8 | 57.4 | 12.1 |
| 1 1 −6 | 2.1016 | 43.00 | 2 | 593.2 | 16.3 | 105.5 | 40.7 |
| 0 3 5 | 2.1013 | 43.01 | 2 | 458.2 | 9.7 | 60.7 | 13.4 |
| 4 1 −3 | 2.1008 | 43.02 | 2 | 419.2 | 8.2 | 55.2 | 11.1 |
| 3 0 5 | 2.0987 | 43.07 | 2 | 463.3 | 9.9 | 61.2 | 13.6 |
| 1 4 3 | 2.0981 | 43.08 | 2 | 432.3 | 8.6 | 57.4 | 12.0 |
| 1 1 6 | 2.0957 | 43.13 | 2 | 587.1 | 15.9 | 104.8 | 39.9 |
| 4 1 3 | 2.0935 | 43.18 | 2 | 418.3 | 8.1 | 55.2 | 11.1 |
| 3 3 −2 | 2.0933 | 43.18 | 2 | 627.5 | 18.1 | 110.4 | 44.2 |
| 3 3 2 | 2.0874 | 43.31 | 2 | 628.2 | 18.0 | 110.6 | 44.1 |
| 4 −4 0 | 2.0754 | 43.57 | 2 | 824.3 | 30.6 | 125.2 | 56.0 |
| −4 3 3 | 2.0644 | 43.82 | 2 | 276.3 | 3.4 | 42.9 | 6.5 |
| 4 −3 3 | 2.0634 | 43.84 | 2 | 275.1 | 3.4 | 42.8 | 6.5 |
| 2 −4 4 | 2.0272 | 44.67 | 2 | 580.4 | 14.4 | 94.4 | 30.4 |
| 1 −5 2 | 2.0260 | 44.69 | 2 | 598.5 | 15.3 | 97.0 | 32.1 |
| −4 2 4 | 2.0233 | 44.76 | 2 | 566.7 | 13.6 | 92.4 | 29.1 |
| −2 4 4 | 2.0232 | 44.76 | 2 | 578.2 | 14.2 | 94.0 | 30.1 |
| −1 5 2 | 2.0222 | 44.78 | 2 | 598.0 | 15.2 | 96.9 | 31.9 |
| 4 −2 4 | 2.0202 | 44.83 | 2 | 563.3 | 13.4 | 92.0 | 28.7 |
| −5 1 2 | 2.0189 | 44.86 | 2 | 604.2 | 15.4 | 97.3 | 32.1 |
| 5 −1 2 | 2.0156 | 44.94 | 2 | 603.9 | 15.3 | 97.3 | 32.0 |
| 1 −5 4 | 1.7925 | 50.90 | 2 | 387.8 | 4.8 | 67.7 | 12.5 |
| −5 1 4 | 1.7875 | 51.05 | 2 | 386.9 | 4.7 | 67.2 | 12.3 |
| −1 5 4 | 1.7873 | 51.06 | 2 | 383.8 | 4.6 | 67.2 | 12.3 |
| 5 −1 4 | 1.7829 | 51.19 | 2 | 386.9 | 4.7 | 67.3 | 12.3 |
| 3 −6 1 | 1.6904 | 54.22 | 2 | 401.9 | 4.4 | 58.0 | 8.3 |
| 4 −5 3 | 1.6901 | 54.23 | 2 | 376.3 | 3.9 | 53.9 | 7.2 |
| −3 6 1 | 1.6896 | 54.25 | 2 | 407.6 | 4.6 | 58.8 | 8.5 |
| −4 5 3 | 1.6891 | 54.26 | 2 | 368.0 | 3.7 | 52.7 | 6.8 |
| −5 4 3 | 1.6884 | 54.29 | 2 | 389.6 | 4.2 | 55.3 | 7.5 |
| 5 −4 3 | 1.6879 | 54.31 | 2 | 383.2 | 4.0 | 54.4 | 7.3 |
| −6 3 1 | 1.6859 | 54.38 | 2 | 388.4 | 4.1 | 55.6 | 7.6 |
| 6 −3 1 | 1.6852 | 54.40 | 2 | 394.3 | 4.2 | 56.5 | 7.8 |
| 0 3 −7 | 1.6653 | 55.10 | 2 | 607.9 | 9.8 | 87.0 | 18.2 |
| 3 0 −7 | 1.6637 | 55.16 | 2 | 588.9 | 9.2 | 85.1 | 17.4 |
| 2 5 −3 | 1.6610 | 55.26 | 2 | 629.8 | 10.4 | 91.4 | 20.0 |
| 0 3 7 | 1.6600 | 55.30 | 2 | 603.7 | 9.6 | 86.4 | 17.9 |
| 0 0 8 | 1.6599 | 55.30 | 2 | 677.9 | 12.1 | 122.4 | 35.8 |
| 3 0 7 | 1.6588 | 55.34 | 2 | 587.3 | 9.0 | 84.9 | 17.2 |
| 5 2 −3 | 1.6577 | 55.38 | 2 | 626.5 | 10.3 | 90.0 | 19.3 |
| 2 5 3 | 1.6558 | 55.45 | 2 | 621.5 | 10.1 | 90.2 | 19.4 |
| 5 2 3 | 1.6526 | 55.56 | 2 | 619.0 | 10.0 | 89.0 | 18.8 |
| 4 4 0 | 1.6517 | 55.60 | 2 | 696.7 | 12.6 | 125.4 | 37.3 |
| 3 3 −6 | 1.5648 | 58.98 | 2 | 853.3 | 16.5 | 150.0 | 48.7 |
| 3 3 6 | 1.5575 | 59.28 | 2 | 842.6 | 15.9 | 148.5 | 47.4 |
| 2 6 0 | 1.5367 | 60.17 | 2 | 280.0 | 1.7 | 57.5 | 6.9 |
| 6 2 0 | 1.5327 | 60.34 | 2 | 296.0 | 1.9 | 60.6 | 7.7 |
| 4 −4 6 | 1.5141 | 61.16 | 2 | 332.3 | 2.3 | 62.9 | 8.1 |
| −4 4 6 | 1.5137 | 61.18 | 2 | 332.7 | 2.3 | 62.9 | 8.1 |
| 1 −7 0 | 1.5132 | 61.20 | 2 | 335.8 | 2.4 | 63.4 | 8.2 |
| 7 −1 0 | 1.5076 | 61.45 | 2 | 350.4 | 2.5 | 66.0 | 8.9 |
| 4 −7 1 | 1.4216 | 65.62 | 2 | 465.1 | 3.9 | 71.6 | 9.5 |
| 5 −6 3 | 1.4212 | 65.64 | 2 | 444.2 | 3.5 | 69.1 | 8.8 |
| −4 7 1 | 1.4210 | 65.65 | 2 | 464.8 | 3.9 | 71.6 | 9.5 |
| −5 6 3 | 1.4205 | 65.68 | 2 | 442.3 | 3.5 | 68.9 | 8.8 |
| −6 5 3 | 1.4199 | 65.71 | 2 | 453.2 | 3.7 | 69.9 | 9.0 |
| 6 −5 3 | 1.4197 | 65.72 | 2 | 452.9 | 3.7 | 69.9 | 9.0 |
| −7 4 1 | 1.4183 | 65.79 | 2 | 461.3 | 3.8 | 70.8 | 9.2 |
| 7 −4 1 | 1.4179 | 65.81 | 2 | 462.4 | 3.8 | 71.0 | 9.3 |
| 2 6 −4 | 1.3969 | 66.93 | 2 | 299.1 | 1.5 | 61.5 | 6.8 |
| 6 2 −4 | 1.3938 | 67.10 | 2 | 314.6 | 1.7 | 64.6 | 7.5 |
| 2 6 4 | 1.3922 | 67.19 | 2 | 299.0 | 1.5 | 61.5 | 6.8 |
| 6 2 4 | 1.3893 | 67.35 | 2 | 316.4 | 1.7 | 64.9 | 7.5 |
| 6 −6 0 | 1.3836 | 67.66 | 2 | 510.1 | 4.4 | 102.8 | 18.7 |
| 0 6 −6 | 1.3638 | 68.78 | 2 | 475.1 | 3.7 | 62.6 | 6.8 |
| 6 0 −6 | 1.3605 | 68.97 | 2 | 462.3 | 3.5 | 61.2 | 6.5 |
| 0 6 6 | 1.3587 | 69.07 | 2 | 470.4 | 3.6 | 61.9 | 6.6 |

## Limits

As a test, six supercells were drawn from the harmonic phonons' own distribution of displacements, with zero-point motion. This is the rms force that the harmonic constants miss in them, as a share of the whole, at the first of 100, 300 and 600 K where it passes 40%. The test's supercell is smaller than the phonons', and has harmonic constants of its own. A large share need not shift an element's mean frequency much.

| T (K) | All atoms of ordering F1-1 | Mg | Rb | I | Hg | Tl |
| --- | --- | --- | --- | --- | --- | --- |
| 300 | 43% | 31% | 55% | 42% | 38% | 58% |

| T (K) | All atoms of ordering F1-2 | Mg | Rb | I | Hg | Tl |
| --- | --- | --- | --- | --- | --- | --- |
| 300 | 43% | 31% | 53% | 43% | 38% | 57% |

Texture, absorption, anomalous scattering and diffuse scattering are left out. Each ordering is periodic, so lines that come only from its order would be weaker, broader or absent in a disordered sample. Neutrons are strongly absorbed by natural Hg, and that absorption is left out. For these phonons DFT's structure of ordering F1-2 was relaxed afresh in the learned potential, which changed it by −2.6% in volume and up to 0.49 Å in an atom's place. Only the thermal motion and expansion come from the result, which can differ from the search's structure too. In ordering F1-1 43% of the rms force at 300 K isn't harmonic, so its values at that temperature and above are rough. In ordering F1-2 43% of the rms force at 300 K isn't harmonic, so its values at that temperature and above are rough. No separate long-range electric term is added to the phonons, so the splitting of longitudinal from transverse optical modes is missing at Γ and rough near it.
